# Valence photoemission: Ba3Ta4Ga13, polymorph S3 (part 2 of 2)

Calculated with VASP (r²SCAN).

Ba3Ta4Ga13 is treated as an alloy, with no charges.

## BaGa4, a competing phase

The filled states of r²SCAN, per eV and atom, summed from VASP's projections with a Gaussian of standard deviation 0.15 eV, and the two spectra in barns per eV and atom, are below. Rows with next to no filled states are left out.

| Binding energy (eV) | Ga s | Ga p | Ga d | Ba s | Ba p | Ba d | At 1.5 keV | At 6 keV |
| --- | --- | --- | --- | --- | --- | --- | --- | --- |
| -0.4 | 0.000 | 0.001 | 0.000 | 0.000 | 0.000 | 0.000 | 7.32 | 0.21 |
| -0.2 | 0.003 | 0.008 | 0.001 | 0.000 | 0.000 | 0.001 | 25.3 | 0.71 |
| 0.0 | 0.010 | 0.037 | 0.004 | 0.000 | 0.001 | 0.005 | 56.5 | 1.55 |
| 0.2 | 0.015 | 0.067 | 0.007 | 0.000 | 0.002 | 0.009 | 89.8 | 2.41 |
| 0.4 | 0.015 | 0.084 | 0.008 | 0.000 | 0.002 | 0.012 | 115 | 3.03 |
| 0.6 | 0.015 | 0.097 | 0.008 | 0.000 | 0.003 | 0.015 | 130 | 3.42 |
| 0.8 | 0.016 | 0.092 | 0.008 | 0.000 | 0.003 | 0.015 | 142 | 3.79 |
| 1.0 | 0.019 | 0.108 | 0.008 | 0.001 | 0.004 | 0.017 | 161 | 4.36 |
| 1.2 | 0.020 | 0.132 | 0.009 | 0.001 | 0.007 | 0.020 | 186 | 5.11 |
| 1.4 | 0.017 | 0.146 | 0.008 | 0.001 | 0.010 | 0.020 | 209 | 5.83 |
| 1.6 | 0.018 | 0.167 | 0.008 | 0.001 | 0.014 | 0.021 | 221 | 6.28 |
| 1.8 | 0.021 | 0.158 | 0.007 | 0.001 | 0.011 | 0.019 | 217 | 6.23 |
| 2.0 | 0.024 | 0.143 | 0.007 | 0.002 | 0.009 | 0.015 | 197 | 5.72 |
| 2.2 | 0.018 | 0.117 | 0.006 | 0.001 | 0.008 | 0.008 | 171 | 5.05 |
| 2.4 | 0.018 | 0.106 | 0.005 | 0.001 | 0.007 | 0.006 | 152 | 4.61 |
| 2.6 | 0.025 | 0.099 | 0.004 | 0.002 | 0.006 | 0.005 | 139 | 4.4 |
| 2.8 | 0.027 | 0.081 | 0.004 | 0.002 | 0.005 | 0.004 | 125 | 4.16 |
| 3.0 | 0.030 | 0.068 | 0.003 | 0.002 | 0.003 | 0.003 | 109 | 3.8 |
| 3.2 | 0.031 | 0.045 | 0.003 | 0.001 | 0.002 | 0.002 | 94.8 | 3.52 |
| 3.4 | 0.037 | 0.036 | 0.003 | 0.001 | 0.002 | 0.002 | 90.3 | 3.6 |
| 3.6 | 0.054 | 0.034 | 0.003 | 0.001 | 0.002 | 0.002 | 94.4 | 3.96 |
| 3.8 | 0.062 | 0.031 | 0.004 | 0.001 | 0.002 | 0.002 | 95.8 | 4.15 |
| 4.0 | 0.054 | 0.023 | 0.003 | 0.000 | 0.002 | 0.002 | 91.6 | 4.05 |
| 4.2 | 0.055 | 0.021 | 0.003 | 0.000 | 0.002 | 0.002 | 89.6 | 4.01 |
| 4.4 | 0.061 | 0.022 | 0.003 | 0.000 | 0.002 | 0.002 | 93.2 | 4.21 |
| 4.6 | 0.062 | 0.023 | 0.003 | 0.000 | 0.002 | 0.002 | 103 | 4.67 |
| 4.8 | 0.076 | 0.027 | 0.004 | 0.000 | 0.004 | 0.002 | 119 | 5.45 |
| 5.0 | 0.093 | 0.031 | 0.004 | 0.001 | 0.005 | 0.002 | 135 | 6.27 |
| 5.2 | 0.094 | 0.030 | 0.004 | 0.001 | 0.005 | 0.002 | 145 | 6.79 |
| 5.4 | 0.103 | 0.031 | 0.005 | 0.001 | 0.004 | 0.002 | 151 | 7.08 |
| 5.6 | 0.111 | 0.032 | 0.005 | 0.001 | 0.004 | 0.003 | 147 | 6.95 |
| 5.8 | 0.085 | 0.024 | 0.004 | 0.001 | 0.004 | 0.002 | 133 | 6.27 |
| 6.0 | 0.079 | 0.019 | 0.004 | 0.000 | 0.003 | 0.002 | 117 | 5.56 |
| 6.2 | 0.078 | 0.017 | 0.004 | 0.000 | 0.004 | 0.002 | 102 | 4.88 |
| 6.4 | 0.053 | 0.011 | 0.003 | 0.000 | 0.003 | 0.001 | 87.3 | 4.18 |
| 6.6 | 0.053 | 0.011 | 0.003 | 0.000 | 0.002 | 0.001 | 81.7 | 3.93 |
| 6.8 | 0.057 | 0.012 | 0.003 | 0.000 | 0.002 | 0.001 | 92.1 | 4.46 |
| 7.0 | 0.082 | 0.016 | 0.003 | 0.000 | 0.004 | 0.002 | 116 | 5.65 |
| 7.2 | 0.104 | 0.018 | 0.004 | 0.000 | 0.007 | 0.002 | 140 | 6.88 |
| 7.4 | 0.112 | 0.017 | 0.004 | 0.001 | 0.010 | 0.002 | 150 | 7.45 |
| 7.6 | 0.099 | 0.015 | 0.004 | 0.001 | 0.008 | 0.002 | 147 | 7.32 |
| 7.8 | 0.105 | 0.015 | 0.004 | 0.000 | 0.008 | 0.002 | 140 | 6.97 |
| 8.0 | 0.101 | 0.013 | 0.003 | 0.000 | 0.010 | 0.001 | 129 | 6.45 |
| 8.2 | 0.079 | 0.010 | 0.003 | 0.000 | 0.009 | 0.001 | 115 | 5.78 |
| 8.4 | 0.073 | 0.009 | 0.002 | 0.000 | 0.008 | 0.001 | 107 | 5.43 |
| 8.6 | 0.082 | 0.009 | 0.002 | 0.000 | 0.010 | 0.001 | 108 | 5.5 |
| 8.8 | 0.082 | 0.008 | 0.002 | 0.001 | 0.011 | 0.001 | 107 | 5.52 |
| 9.0 | 0.071 | 0.006 | 0.002 | 0.000 | 0.011 | 0.000 | 103 | 5.35 |
| 9.2 | 0.072 | 0.005 | 0.001 | 0.001 | 0.012 | 0.000 | 100 | 5.23 |
| 9.4 | 0.075 | 0.005 | 0.001 | 0.001 | 0.013 | 0.000 | 95.1 | 4.99 |
| 9.6 | 0.061 | 0.003 | 0.001 | 0.001 | 0.011 | 0.000 | 81.8 | 4.32 |
| 9.8 | 0.045 | 0.002 | 0.001 | 0.001 | 0.007 | 0.000 | 64 | 3.41 |
| 10.0 | 0.037 | 0.001 | 0.000 | 0.001 | 0.005 | 0.000 | 48 | 2.58 |
| 10.2 | 0.027 | 0.001 | 0.000 | 0.001 | 0.003 | 0.000 | 33.9 | 1.84 |
| 10.4 | 0.017 | 0.000 | 0.000 | 0.000 | 0.001 | 0.000 | 20.9 | 1.14 |
| 10.6 | 0.007 | 0.000 | 0.000 | 0.000 | 0.000 | 0.000 | 10.4 | 0.57 |
| 10.8 | 0.001 | 0.000 | 0.000 | 0.000 | 0.000 | 0.000 | 3.69 | 0.204 |
| 13.0 | 0.000 | 0.000 | 0.000 | 0.000 | 0.007 | 0.000 | 166 | 8.04 |
| 13.2 | 0.000 | 0.000 | 0.005 | 0.000 | 0.166 | 0.000 | 621 | 30 |
| 13.4 | 0.002 | 0.002 | 0.027 | 0.000 | 0.911 | 0.000 | 1410 | 68.2 |
| 13.6 | 0.011 | 0.006 | 0.052 | 0.000 | 1.758 | 0.000 | 1990 | 96.2 |
| 13.8 | 0.018 | 0.005 | 0.040 | 0.000 | 1.393 | 0.000 | 1750 | 84.5 |
| 14.0 | 0.008 | 0.001 | 0.010 | 0.000 | 0.379 | 0.000 | 948 | 45.6 |
| 14.2 | 0.001 | 0.000 | 0.001 | 0.000 | 0.028 | 0.000 | 391 | 15.3 |
| 14.4 | 0.000 | 0.000 | 0.010 | 0.000 | 0.001 | 0.000 | 718 | 6.24 |
| 14.6 | 0.000 | 0.000 | 0.478 | 0.000 | 0.001 | 0.000 | 2960 | 15.5 |
| 14.8 | 0.002 | 0.001 | 4.590 | 0.000 | 0.007 | 0.000 | 7870 | 40.5 |
| 15.0 | 0.006 | 0.003 | 11.359 | 0.000 | 0.023 | 0.000 | 13200 | 67.8 |
| 15.2 | 0.009 | 0.005 | 12.605 | 0.000 | 0.029 | 0.000 | 14500 | 74.8 |
| 15.4 | 0.005 | 0.003 | 8.201 | 0.000 | 0.020 | 0.000 | 10600 | 54.9 |
| 15.6 | 0.001 | 0.001 | 1.628 | 0.000 | 0.004 | 0.000 | 4980 | 25.8 |
| 15.8 | 0.000 | 0.000 | 0.068 | 0.000 | 0.000 | 0.000 | 1410 | 7.32 |
| 16.0 | 0.000 | 0.000 | 0.001 | 0.000 | 0.000 | 0.000 | 232 | 1.2 |
| 28.2 | 0.000 | 0.000 | 0.000 | 0.009 | 0.000 | 0.000 | 172 | 11.9 |
| 28.4 | 0.000 | 0.000 | 0.000 | 0.213 | 0.000 | 0.000 | 522 | 36.3 |
| 28.6 | 0.000 | 0.000 | 0.000 | 0.890 | 0.000 | 0.000 | 858 | 59.6 |
| 28.8 | 0.000 | 0.000 | 0.000 | 0.632 | 0.000 | 0.000 | 762 | 52.9 |
| 29.0 | 0.000 | 0.000 | 0.000 | 0.076 | 0.000 | 0.000 | 366 | 25.4 |
| 29.2 | 0.000 | 0.000 | 0.000 | 0.002 | 0.000 | 0.000 | 94.8 | 6.58 |

The peaks at 1.5 keV are below. A peak's place in LAK is the energy that has the same share of the electrons above it.

| Phase | Binding energy (eV) | In LAK (eV) | Height (b/eV per atom) | Made of |
| --- | --- | --- | --- | --- |
| BaGa4 | 1.7 ± 0.1 | 1.8 | 222 | Ga p 62%, Ba p 14% |
| BaGa4 | 5.4 ± 0.1 | 5.5 | 151 | Ga s 68%, Ga p 18% |
| BaGa4 | 7.4 ± 0.2 | 7.6 | 150 | Ga s 70%, Ba p 14% |
| BaGa4 | 13.6 ± 0.1 | 13.7 | 1990 | Ba p 97% |
| BaGa4 | 15.1 ± 0.1 | 15.2 | 14500 | Ga d 100% |
| BaGa4 | 28.7 ± 0.1 | 28.8 | 873 | Ba s 100% |

## Ta3Ga2, a competing phase

In r²SCAN, on a 11×6×6 mesh, the Fermi level is at 10.5190 eV. The settings and the last cycles are below, and then, as a sample of VASP's projections, those of the highest filled band at the first k-point. The atoms are 4 Ga, 6 Ta, in that order.

```
ENCUT = 500
ISMEAR = 0
SIGMA = 0.1
METAGGA = R2SCAN
LORBIT = 1
RWIGS = 1.22 1.45

       N       E                     dE             d eps       ncg     rms          rms(c)
DAV:  10    -0.355847668202E+03    0.18473E-04   -0.15382E-04  9432   0.376E-02    0.386E-01
DAV:  11    -0.355847666249E+03    0.19535E-05   -0.28530E-05  7656   0.249E-02
   1 F= -.35584767E+03 E0= -.35583970E+03  d E =-.159374E-01

band    62 # energy    9.64024822 # occ.  2.00000000
ion      s     py     pz     px    dxy    dyz    dz2    dxz  x2-y2  fy3x2   fxyz   fyz2    fz3   fxz2   fzx2    fx3    tot
    1  0.000  0.009  0.000  0.009  0.000  0.000  0.000  0.000  0.001  0.000  0.000  0.000  0.000  0.000  0.000  0.000  0.019
    2  0.000  0.009  0.000  0.009  0.000  0.000  0.000  0.000  0.001  0.000  0.000  0.000  0.000  0.000  0.000  0.000  0.019
    3  0.000  0.009  0.000  0.009  0.000  0.000  0.000  0.000  0.001  0.000  0.000  0.000  0.000  0.000  0.000  0.000  0.019
    4  0.000  0.009  0.000  0.009  0.000  0.000  0.000  0.000  0.001  0.000  0.000  0.000  0.000  0.000  0.000  0.000  0.019
    5  0.000  0.000  0.000  0.000  0.000  0.000  0.000  0.000  0.011  0.000  0.000  0.002  0.000  0.002  0.000  0.000  0.016
    6  0.000  0.000  0.000  0.000  0.000  0.000  0.000  0.000  0.011  0.000  0.000  0.002  0.000  0.002  0.000  0.000  0.016
    7  0.000  0.000  0.000  0.000  0.000  0.000  0.000  0.000  0.011  0.000  0.000  0.002  0.000  0.002  0.000  0.000  0.016
    8  0.000  0.000  0.000  0.000  0.000  0.000  0.000  0.000  0.011  0.000  0.000  0.002  0.000  0.002  0.000  0.000  0.016
    9  0.000  0.000  0.000  0.000  0.000  0.000  0.260  0.000  0.000  0.000  0.000  0.000  0.000  0.000  0.000  0.000  0.261
   10  0.000  0.000  0.000  0.000  0.000  0.000  0.260  0.000  0.000  0.000  0.000  0.000  0.000  0.000  0.000  0.000  0.261
tot    0.000  0.038  0.000  0.038  0.000  0.000  0.521  0.000  0.047  0.001  0.000  0.008  0.000  0.008  0.000  0.001  0.663
```

In LAK, on a 11×6×6 mesh, the Fermi level is at 10.8493 eV. The settings and the last cycles are below, and then, as a sample of VASP's projections, those of the highest filled band at the first k-point. The atoms are 4 Ga, 6 Ta, in that order.

```
ENCUT = 500
ISMEAR = 0
SIGMA = 0.1
METAGGA = LAK
LORBIT = 1
RWIGS = 1.22 1.45

       N       E                     dE             d eps       ncg     rms          rms(c)
DAV:  25     0.321294214702E+03    0.24852E-04   -0.98789E-07  5406   0.495E-03    0.151E-02
DAV:  26     0.321294214554E+03   -0.14757E-06   -0.82810E-07  5386   0.513E-03
   1 F= 0.32129421E+03 E0= 0.32130216E+03  d E =-.158980E-01

band    62 # energy    9.98011907 # occ.  2.00000000
ion      s     py     pz     px    dxy    dyz    dz2    dxz  x2-y2  fy3x2   fxyz   fyz2    fz3   fxz2   fzx2    fx3    tot
    1  0.000  0.009  0.000  0.009  0.000  0.000  0.000  0.000  0.001  0.000  0.000  0.000  0.000  0.000  0.000  0.000  0.020
    2  0.000  0.009  0.000  0.009  0.000  0.000  0.000  0.000  0.001  0.000  0.000  0.000  0.000  0.000  0.000  0.000  0.020
    3  0.000  0.009  0.000  0.009  0.000  0.000  0.000  0.000  0.001  0.000  0.000  0.000  0.000  0.000  0.000  0.000  0.020
    4  0.000  0.009  0.000  0.009  0.000  0.000  0.000  0.000  0.001  0.000  0.000  0.000  0.000  0.000  0.000  0.000  0.020
    5  0.000  0.000  0.000  0.000  0.000  0.000  0.000  0.000  0.011  0.000  0.000  0.002  0.000  0.002  0.000  0.000  0.016
    6  0.000  0.000  0.000  0.000  0.000  0.000  0.000  0.000  0.011  0.000  0.000  0.002  0.000  0.002  0.000  0.000  0.016
    7  0.000  0.000  0.000  0.000  0.000  0.000  0.000  0.000  0.011  0.000  0.000  0.002  0.000  0.002  0.000  0.000  0.016
    8  0.000  0.000  0.000  0.000  0.000  0.000  0.000  0.000  0.011  0.000  0.000  0.002  0.000  0.002  0.000  0.000  0.016
    9  0.000  0.000  0.000  0.000  0.000  0.000  0.256  0.000  0.000  0.000  0.000  0.000  0.000  0.000  0.000  0.000  0.256
   10  0.000  0.000  0.000  0.000  0.000  0.000  0.256  0.000  0.000  0.000  0.000  0.000  0.000  0.000  0.000  0.000  0.256
tot    0.000  0.038  0.000  0.038  0.000  0.000  0.512  0.000  0.046  0.001  0.000  0.009  0.000  0.009  0.000  0.001  0.654
```

The filled states of r²SCAN, per eV and atom, summed from VASP's projections with a Gaussian of standard deviation 0.15 eV, and the two spectra in barns per eV and atom, are below. Rows with next to no filled states are left out.

| Binding energy (eV) | Ga s | Ga p | Ga d | Ta s | Ta p | Ta d | Ta f | At 1.5 keV | At 6 keV |
| --- | --- | --- | --- | --- | --- | --- | --- | --- | --- |
| -0.4 | 0.000 | 0.000 | 0.000 | 0.000 | 0.000 | 0.002 | 0.000 | 22.2 | 0.683 |
| -0.2 | 0.000 | 0.002 | 0.001 | 0.000 | 0.001 | 0.022 | 0.000 | 78.4 | 2.42 |
| 0.0 | 0.000 | 0.007 | 0.003 | 0.001 | 0.003 | 0.090 | 0.002 | 187 | 5.83 |
| 0.2 | 0.001 | 0.014 | 0.007 | 0.002 | 0.010 | 0.186 | 0.003 | 329 | 10.3 |
| 0.4 | 0.001 | 0.017 | 0.009 | 0.002 | 0.017 | 0.264 | 0.004 | 461 | 14.6 |
| 0.6 | 0.001 | 0.017 | 0.011 | 0.003 | 0.023 | 0.300 | 0.004 | 572 | 18.2 |
| 0.8 | 0.001 | 0.019 | 0.013 | 0.004 | 0.032 | 0.368 | 0.005 | 683 | 21.9 |
| 1.0 | 0.001 | 0.024 | 0.014 | 0.004 | 0.035 | 0.427 | 0.005 | 806 | 25.7 |
| 1.2 | 0.001 | 0.038 | 0.017 | 0.004 | 0.034 | 0.487 | 0.005 | 954 | 30.4 |
| 1.4 | 0.002 | 0.068 | 0.022 | 0.005 | 0.050 | 0.628 | 0.006 | 1100 | 35 |
| 1.6 | 0.002 | 0.094 | 0.020 | 0.007 | 0.066 | 0.618 | 0.006 | 1140 | 36.7 |
| 1.8 | 0.002 | 0.107 | 0.017 | 0.008 | 0.068 | 0.518 | 0.006 | 1060 | 34.6 |
| 2.0 | 0.003 | 0.110 | 0.015 | 0.008 | 0.064 | 0.432 | 0.005 | 953 | 31.3 |
| 2.2 | 0.004 | 0.114 | 0.013 | 0.009 | 0.064 | 0.385 | 0.005 | 863 | 28.6 |
| 2.4 | 0.006 | 0.127 | 0.011 | 0.009 | 0.060 | 0.363 | 0.005 | 778 | 25.9 |
| 2.6 | 0.006 | 0.116 | 0.008 | 0.010 | 0.050 | 0.292 | 0.004 | 663 | 22.2 |
| 2.8 | 0.006 | 0.083 | 0.007 | 0.014 | 0.035 | 0.213 | 0.003 | 538 | 18.3 |
| 3.0 | 0.007 | 0.070 | 0.006 | 0.021 | 0.030 | 0.176 | 0.003 | 452 | 15.7 |
| 3.2 | 0.010 | 0.067 | 0.006 | 0.029 | 0.031 | 0.154 | 0.003 | 407 | 14.6 |
| 3.4 | 0.014 | 0.064 | 0.006 | 0.035 | 0.029 | 0.146 | 0.003 | 375 | 13.8 |
| 3.6 | 0.014 | 0.056 | 0.005 | 0.034 | 0.025 | 0.120 | 0.002 | 334 | 12.6 |
| 3.8 | 0.014 | 0.051 | 0.004 | 0.034 | 0.021 | 0.103 | 0.002 | 285 | 10.9 |
| 4.0 | 0.013 | 0.040 | 0.003 | 0.029 | 0.016 | 0.081 | 0.001 | 231 | 8.94 |
| 4.2 | 0.008 | 0.028 | 0.002 | 0.022 | 0.010 | 0.052 | 0.001 | 187 | 7.37 |
| 4.4 | 0.008 | 0.029 | 0.002 | 0.028 | 0.010 | 0.051 | 0.001 | 176 | 7.13 |
| 4.6 | 0.010 | 0.035 | 0.003 | 0.037 | 0.012 | 0.059 | 0.001 | 195 | 8 |
| 4.8 | 0.013 | 0.046 | 0.003 | 0.046 | 0.014 | 0.069 | 0.001 | 214 | 8.86 |
| 5.0 | 0.016 | 0.047 | 0.003 | 0.046 | 0.014 | 0.068 | 0.001 | 207 | 8.61 |
| 5.2 | 0.013 | 0.031 | 0.002 | 0.032 | 0.009 | 0.046 | 0.001 | 174 | 7.33 |
| 5.4 | 0.009 | 0.029 | 0.002 | 0.032 | 0.008 | 0.036 | 0.000 | 141 | 6.06 |
| 5.6 | 0.009 | 0.025 | 0.001 | 0.029 | 0.007 | 0.028 | 0.000 | 117 | 5.12 |
| 5.8 | 0.010 | 0.019 | 0.001 | 0.023 | 0.006 | 0.021 | 0.000 | 98 | 4.39 |
| 6.0 | 0.014 | 0.015 | 0.001 | 0.019 | 0.005 | 0.018 | 0.000 | 86.9 | 3.97 |
| 6.2 | 0.022 | 0.008 | 0.001 | 0.010 | 0.005 | 0.016 | 0.000 | 91.5 | 4.23 |
| 6.4 | 0.040 | 0.007 | 0.001 | 0.009 | 0.007 | 0.025 | 0.001 | 121 | 5.66 |
| 6.6 | 0.069 | 0.009 | 0.001 | 0.014 | 0.011 | 0.039 | 0.001 | 171 | 8.06 |
| 6.8 | 0.100 | 0.011 | 0.002 | 0.021 | 0.017 | 0.050 | 0.001 | 212 | 10.2 |
| 7.0 | 0.109 | 0.012 | 0.002 | 0.024 | 0.021 | 0.046 | 0.001 | 214 | 10.5 |
| 7.2 | 0.074 | 0.009 | 0.002 | 0.022 | 0.015 | 0.027 | 0.001 | 176 | 8.83 |
| 7.4 | 0.051 | 0.008 | 0.001 | 0.020 | 0.011 | 0.016 | 0.000 | 127 | 6.55 |
| 7.6 | 0.034 | 0.006 | 0.001 | 0.017 | 0.007 | 0.009 | 0.000 | 89.9 | 4.75 |
| 7.8 | 0.024 | 0.004 | 0.001 | 0.013 | 0.005 | 0.006 | 0.000 | 72.2 | 3.85 |
| 8.0 | 0.028 | 0.004 | 0.001 | 0.011 | 0.005 | 0.007 | 0.000 | 80.6 | 4.2 |
| 8.2 | 0.061 | 0.004 | 0.002 | 0.010 | 0.009 | 0.015 | 0.000 | 109 | 5.55 |
| 8.4 | 0.084 | 0.005 | 0.003 | 0.009 | 0.011 | 0.023 | 0.000 | 133 | 6.68 |
| 8.6 | 0.081 | 0.004 | 0.002 | 0.008 | 0.010 | 0.022 | 0.000 | 135 | 6.78 |
| 8.8 | 0.065 | 0.004 | 0.002 | 0.010 | 0.009 | 0.013 | 0.000 | 121 | 6.24 |
| 9.0 | 0.060 | 0.005 | 0.001 | 0.014 | 0.009 | 0.008 | 0.000 | 106 | 5.69 |
| 9.2 | 0.054 | 0.004 | 0.001 | 0.015 | 0.008 | 0.005 | 0.000 | 95.1 | 5.24 |
| 9.4 | 0.047 | 0.004 | 0.001 | 0.015 | 0.007 | 0.004 | 0.000 | 87.4 | 4.91 |
| 9.6 | 0.050 | 0.004 | 0.001 | 0.018 | 0.007 | 0.003 | 0.000 | 82.8 | 4.72 |
| 9.8 | 0.045 | 0.003 | 0.001 | 0.019 | 0.006 | 0.003 | 0.000 | 76.4 | 4.41 |
| 10.0 | 0.037 | 0.002 | 0.001 | 0.017 | 0.004 | 0.002 | 0.000 | 66.5 | 3.88 |
| 10.2 | 0.033 | 0.002 | 0.001 | 0.016 | 0.003 | 0.002 | 0.000 | 55.5 | 3.27 |
| 10.4 | 0.024 | 0.001 | 0.000 | 0.012 | 0.002 | 0.001 | 0.000 | 45.3 | 2.69 |
| 10.6 | 0.022 | 0.001 | 0.000 | 0.012 | 0.001 | 0.001 | 0.000 | 37.2 | 2.22 |
| 10.8 | 0.017 | 0.001 | 0.000 | 0.010 | 0.001 | 0.001 | 0.000 | 29.4 | 1.77 |
| 11.0 | 0.012 | 0.000 | 0.000 | 0.007 | 0.000 | 0.000 | 0.000 | 20.6 | 1.25 |
| 11.2 | 0.007 | 0.000 | 0.000 | 0.004 | 0.000 | 0.000 | 0.000 | 11.9 | 0.723 |
| 11.4 | 0.001 | 0.000 | 0.000 | 0.001 | 0.000 | 0.000 | 0.000 | 5.09 | 0.31 |
| 14.2 | 0.000 | 0.000 | 0.024 | 0.000 | 0.000 | 0.000 | 0.000 | 665 | 3.43 |
| 14.4 | 0.000 | 0.000 | 0.650 | 0.000 | 0.000 | 0.001 | 0.000 | 2540 | 13.1 |
| 14.6 | 0.001 | 0.001 | 4.234 | 0.002 | 0.004 | 0.008 | 0.001 | 5700 | 29.5 |
| 14.8 | 0.001 | 0.001 | 7.534 | 0.005 | 0.007 | 0.015 | 0.002 | 7690 | 39.9 |
| 15.0 | 0.003 | 0.001 | 5.028 | 0.005 | 0.005 | 0.012 | 0.002 | 6470 | 33.7 |
| 15.2 | 0.003 | 0.001 | 1.752 | 0.002 | 0.002 | 0.004 | 0.001 | 3500 | 18.3 |
| 15.4 | 0.001 | 0.000 | 0.209 | 0.000 | 0.000 | 0.000 | 0.000 | 1230 | 6.43 |
| 15.6 | 0.000 | 0.000 | 0.006 | 0.000 | 0.000 | 0.000 | 0.000 | 269 | 1.41 |

The peaks at 1.5 keV are below. A peak's place in LAK is the energy that has the same share of the electrons above it.

| Phase | Binding energy (eV) | In LAK (eV) | Height (b/eV per atom) | Made of |
| --- | --- | --- | --- | --- |
| Ta3Ga2 | 1.6 ± 0.1 | 1.7 | 1140 | Ta d 83% |
| Ta3Ga2 | 6.9 ± 0.2 | 7.1 | 219 | Ga s 43%, Ta d 32%, Ta p 11% |
| Ta3Ga2 | 14.8 ± <0.1 | 14.8 | 7690 | Ga d 100% |

## BaGa2, a competing phase

In r²SCAN, on a 10×10×7 mesh, the Fermi level is at 5.3007 eV. The settings and the last cycles are below, and then, as a sample of VASP's projections, those of the highest filled band at the first k-point. The atoms are 2 Ga, 1 Ba, in that order.

```
ENCUT = 500
ISMEAR = 0
SIGMA = 0.1
METAGGA = R2SCAN
LORBIT = 1
RWIGS = 1.22 1.45

       N       E                     dE             d eps       ncg     rms          rms(c)
DAV:  15    -0.523951040044E+02   -0.30619E-05   -0.55161E-07  3004   0.798E-03    0.428E-01
DAV:  16    -0.523951055320E+02   -0.15276E-05   -0.13225E-06  3476   0.896E-03
   1 F= -.52395106E+02 E0= -.52391019E+02  d E =-.817386E-02

band    16 # energy    4.67904785 # occ.  2.00000000
ion      s     py     pz     px    dxy    dyz    dz2    dxz  x2-y2  fy3x2   fxyz   fyz2    fz3   fxz2   fzx2    fx3    tot
    1  0.000  0.000  0.125  0.000  0.000  0.000  0.000  0.000  0.000  0.000  0.000  0.000  0.000  0.000  0.000  0.000  0.126
    2  0.000  0.000  0.125  0.000  0.000  0.000  0.000  0.000  0.000  0.000  0.000  0.000  0.000  0.000  0.000  0.000  0.126
    3  0.000  0.000  0.062  0.000  0.000  0.000  0.000  0.000  0.000  0.000  0.000  0.000  0.007  0.000  0.000  0.000  0.069
tot    0.000  0.000  0.313  0.000  0.000  0.000  0.000  0.000  0.000  0.000  0.000  0.000  0.008  0.000  0.000  0.000  0.321
```

In LAK, on a 10×10×7 mesh, the Fermi level is at 5.5567 eV. The settings and the last cycles are below, and then, as a sample of VASP's projections, those of the highest filled band at the first k-point. The atoms are 2 Ga, 1 Ba, in that order.

```
ENCUT = 500
ISMEAR = 0
SIGMA = 0.1
METAGGA = LAK
LORBIT = 1
RWIGS = 1.22 1.45

       N       E                     dE             d eps       ncg     rms          rms(c)
DAV:  11     0.611937701038E+02    0.48169E-04   -0.55095E-07  3416   0.943E-03    0.125E-03
DAV:  12     0.611937674357E+02   -0.26681E-05   -0.25255E-07  3332   0.743E-03
   1 F= 0.61193767E+02 E0= 0.61198046E+02  d E =-.855804E-02

band    16 # energy    4.94627468 # occ.  2.00000000
ion      s     py     pz     px    dxy    dyz    dz2    dxz  x2-y2  fy3x2   fxyz   fyz2    fz3   fxz2   fzx2    fx3    tot
    1  0.000  0.000  0.123  0.000  0.000  0.000  0.000  0.000  0.000  0.000  0.000  0.000  0.000  0.000  0.000  0.000  0.124
    2  0.000  0.000  0.123  0.000  0.000  0.000  0.000  0.000  0.000  0.000  0.000  0.000  0.000  0.000  0.000  0.000  0.124
    3  0.000  0.000  0.062  0.000  0.000  0.000  0.000  0.000  0.000  0.000  0.000  0.000  0.007  0.000  0.000  0.000  0.069
tot    0.000  0.000  0.309  0.000  0.000  0.000  0.000  0.000  0.000  0.000  0.000  0.000  0.008  0.000  0.000  0.000  0.316
```

The filled states of r²SCAN, per eV and atom, summed from VASP's projections with a Gaussian of standard deviation 0.15 eV, and the two spectra in barns per eV and atom, are below. Rows with next to no filled states are left out.

| Binding energy (eV) | Ga s | Ga p | Ga d | Ba s | Ba p | Ba d | At 1.5 keV | At 6 keV |
| --- | --- | --- | --- | --- | --- | --- | --- | --- |
| -0.4 | 0.000 | 0.001 | 0.000 | 0.000 | 0.000 | 0.000 | 12.5 | 0.354 |
| -0.2 | 0.000 | 0.011 | 0.001 | 0.000 | 0.002 | 0.004 | 43.3 | 1.21 |
| 0.0 | 0.000 | 0.057 | 0.003 | 0.000 | 0.009 | 0.016 | 98.1 | 2.7 |
| 0.2 | 0.001 | 0.113 | 0.006 | 0.001 | 0.013 | 0.027 | 162 | 4.46 |
| 0.4 | 0.003 | 0.129 | 0.006 | 0.001 | 0.016 | 0.030 | 230 | 6.45 |
| 0.6 | 0.013 | 0.218 | 0.009 | 0.003 | 0.026 | 0.047 | 292 | 8.31 |
| 0.8 | 0.018 | 0.231 | 0.009 | 0.003 | 0.024 | 0.050 | 300 | 8.61 |
| 1.0 | 0.014 | 0.144 | 0.005 | 0.003 | 0.014 | 0.028 | 256 | 7.41 |
| 1.2 | 0.008 | 0.145 | 0.004 | 0.005 | 0.012 | 0.020 | 217 | 6.36 |
| 1.4 | 0.007 | 0.155 | 0.004 | 0.006 | 0.011 | 0.018 | 195 | 5.84 |
| 1.6 | 0.011 | 0.115 | 0.003 | 0.005 | 0.009 | 0.011 | 178 | 5.56 |
| 1.8 | 0.026 | 0.104 | 0.003 | 0.006 | 0.010 | 0.008 | 163 | 5.42 |
| 2.0 | 0.028 | 0.097 | 0.003 | 0.005 | 0.007 | 0.007 | 145 | 5 |
| 2.2 | 0.023 | 0.072 | 0.002 | 0.005 | 0.005 | 0.005 | 116 | 4.11 |
| 2.4 | 0.023 | 0.044 | 0.002 | 0.004 | 0.002 | 0.004 | 81.6 | 2.96 |
| 2.6 | 0.008 | 0.023 | 0.001 | 0.002 | 0.001 | 0.002 | 53.5 | 2.01 |
| 2.8 | 0.007 | 0.014 | 0.000 | 0.002 | 0.000 | 0.001 | 47.4 | 1.91 |
| 3.0 | 0.042 | 0.022 | 0.002 | 0.001 | 0.001 | 0.002 | 60.8 | 2.6 |
| 3.2 | 0.057 | 0.026 | 0.003 | 0.000 | 0.001 | 0.003 | 65.9 | 2.87 |
| 3.4 | 0.024 | 0.011 | 0.001 | 0.000 | 0.001 | 0.001 | 54.5 | 2.4 |
| 3.6 | 0.027 | 0.012 | 0.001 | 0.000 | 0.001 | 0.001 | 47 | 2.1 |
| 3.8 | 0.028 | 0.011 | 0.001 | 0.000 | 0.001 | 0.001 | 54.1 | 2.45 |
| 4.0 | 0.046 | 0.017 | 0.002 | 0.000 | 0.001 | 0.002 | 73.9 | 3.38 |
| 4.2 | 0.077 | 0.028 | 0.003 | 0.000 | 0.002 | 0.003 | 90.9 | 4.18 |
| 4.4 | 0.061 | 0.022 | 0.002 | 0.000 | 0.002 | 0.002 | 88.9 | 4.11 |
| 4.6 | 0.034 | 0.012 | 0.001 | 0.000 | 0.002 | 0.001 | 89 | 4.17 |
| 4.8 | 0.076 | 0.023 | 0.002 | 0.000 | 0.003 | 0.002 | 116 | 5.51 |
| 5.0 | 0.127 | 0.037 | 0.003 | 0.001 | 0.006 | 0.003 | 143 | 6.8 |
| 5.2 | 0.089 | 0.027 | 0.002 | 0.001 | 0.004 | 0.002 | 139 | 6.64 |
| 5.4 | 0.084 | 0.023 | 0.002 | 0.001 | 0.004 | 0.002 | 118 | 5.68 |
| 5.6 | 0.074 | 0.017 | 0.002 | 0.000 | 0.003 | 0.002 | 88.4 | 4.29 |
| 5.8 | 0.028 | 0.006 | 0.001 | 0.000 | 0.001 | 0.001 | 53.8 | 2.62 |
| 6.0 | 0.009 | 0.001 | 0.000 | 0.000 | 0.001 | 0.000 | 36.9 | 1.83 |
| 6.2 | 0.031 | 0.004 | 0.001 | 0.000 | 0.002 | 0.000 | 50.3 | 2.54 |
| 6.4 | 0.061 | 0.007 | 0.002 | 0.000 | 0.004 | 0.001 | 83.1 | 4.21 |
| 6.6 | 0.083 | 0.009 | 0.002 | 0.000 | 0.005 | 0.001 | 127 | 6.46 |
| 6.8 | 0.147 | 0.014 | 0.004 | 0.000 | 0.009 | 0.002 | 173 | 8.82 |
| 7.0 | 0.170 | 0.015 | 0.005 | 0.000 | 0.009 | 0.003 | 195 | 9.98 |
| 7.2 | 0.129 | 0.010 | 0.003 | 0.000 | 0.008 | 0.002 | 193 | 9.96 |
| 7.4 | 0.154 | 0.010 | 0.004 | 0.001 | 0.012 | 0.002 | 188 | 9.77 |
| 7.6 | 0.129 | 0.007 | 0.003 | 0.001 | 0.012 | 0.001 | 177 | 9.26 |
| 7.8 | 0.122 | 0.005 | 0.003 | 0.001 | 0.014 | 0.001 | 162 | 8.54 |
| 8.0 | 0.126 | 0.004 | 0.003 | 0.001 | 0.015 | 0.001 | 144 | 7.67 |
| 8.2 | 0.091 | 0.002 | 0.002 | 0.001 | 0.011 | 0.000 | 116 | 6.19 |
| 8.4 | 0.063 | 0.001 | 0.001 | 0.001 | 0.006 | 0.000 | 81.7 | 4.39 |
| 8.6 | 0.040 | 0.001 | 0.001 | 0.001 | 0.002 | 0.000 | 51.3 | 2.78 |
| 8.8 | 0.021 | 0.000 | 0.000 | 0.001 | 0.001 | 0.000 | 27.5 | 1.5 |
| 9.0 | 0.005 | 0.000 | 0.000 | 0.000 | 0.000 | 0.000 | 11.4 | 0.622 |
| 13.0 | 0.000 | 0.000 | 0.000 | 0.000 | 0.004 | 0.000 | 231 | 11.1 |
| 13.2 | 0.000 | 0.000 | 0.005 | 0.000 | 0.174 | 0.000 | 962 | 46.5 |
| 13.4 | 0.001 | 0.001 | 0.043 | 0.000 | 1.480 | 0.000 | 2320 | 112 |
| 13.6 | 0.006 | 0.003 | 0.084 | 0.000 | 3.036 | 0.000 | 3370 | 161 |
| 13.8 | 0.009 | 0.003 | 0.076 | 0.000 | 2.244 | 0.000 | 3250 | 145 |
| 14.0 | 0.004 | 0.001 | 0.168 | 0.000 | 0.855 | 0.000 | 3140 | 89.7 |
| 14.2 | 0.002 | 0.001 | 1.842 | 0.000 | 0.117 | 0.000 | 5240 | 54.6 |
| 14.4 | 0.004 | 0.003 | 7.315 | 0.000 | 0.042 | 0.000 | 9360 | 55.9 |
| 14.6 | 0.005 | 0.004 | 10.338 | 0.000 | 0.064 | 0.000 | 12000 | 64.9 |
| 14.8 | 0.006 | 0.005 | 8.984 | 0.000 | 0.049 | 0.000 | 10500 | 56.2 |
| 15.0 | 0.003 | 0.002 | 3.369 | 0.000 | 0.014 | 0.000 | 6120 | 32.5 |
| 15.2 | 0.000 | 0.000 | 0.342 | 0.000 | 0.001 | 0.000 | 2230 | 11.8 |
| 15.4 | 0.000 | 0.000 | 0.008 | 0.000 | 0.000 | 0.000 | 488 | 2.57 |
| 28.2 | 0.000 | 0.000 | 0.000 | 0.001 | 0.000 | 0.000 | 101 | 7.01 |
| 28.4 | 0.000 | 0.000 | 0.000 | 0.055 | 0.000 | 0.000 | 456 | 31.7 |
| 28.6 | 0.000 | 0.000 | 0.000 | 0.722 | 0.000 | 0.000 | 1110 | 77.4 |
| 28.8 | 0.000 | 0.000 | 0.000 | 1.609 | 0.000 | 0.000 | 1470 | 102 |
| 29.0 | 0.000 | 0.000 | 0.000 | 0.613 | 0.000 | 0.000 | 1050 | 73.1 |
| 29.2 | 0.000 | 0.000 | 0.000 | 0.040 | 0.000 | 0.000 | 407 | 28.3 |

The peaks at 1.5 keV are below. A peak's place in LAK is the energy that has the same share of the electrons above it.

| Phase | Binding energy (eV) | In LAK (eV) | Height (b/eV per atom) | Made of |
| --- | --- | --- | --- | --- |
| BaGa2 | 0.7 ± <0.1 | 0.7 | 305 | Ga p 57%, Ba p 19%, Ba d 14% |
| BaGa2 | 3.2 ± <0.1 | 3.2 | 65.9 | Ga s 61%, Ga p 27% |
| BaGa2 | 5.1 ± <0.1 | 5.1 | 144 | Ga s 69%, Ga p 18% |
| BaGa2 | 7.1 ± <0.1 | 7.1 | 195 | Ga s 77%, Ba p 13% |
| BaGa2 | 13.7 ± 0.1 | 13.8 | 3430 | Ba p 94% |
| BaGa2 | 14.6 ± 0.1 | 14.7 | 12000 | Ga d 99% |
| BaGa2 | 28.8 ± 0.1 | 28.9 | 1470 | Ba s 100% |

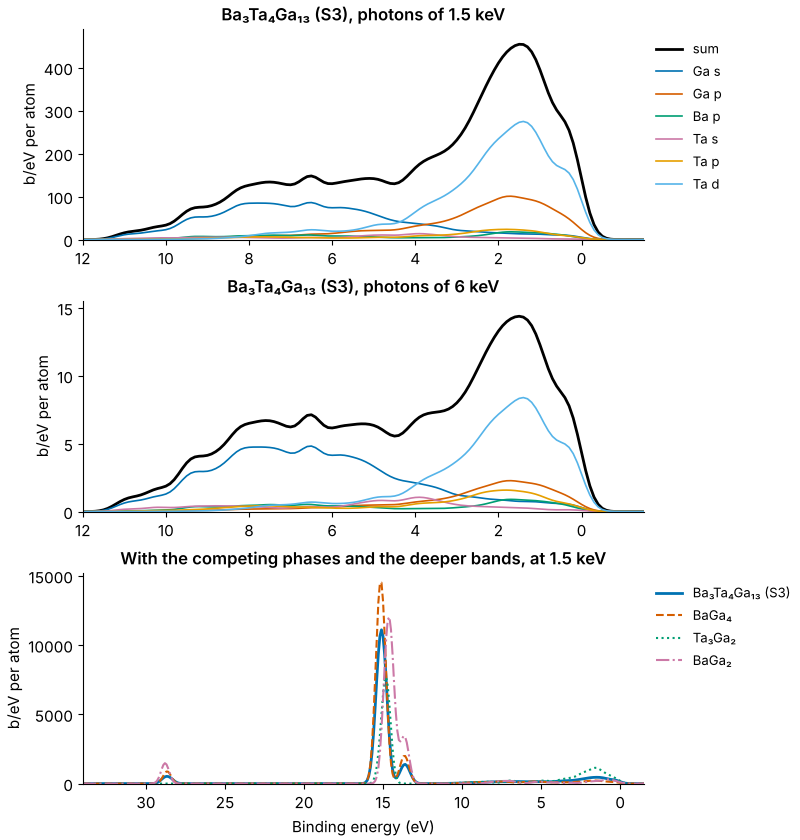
The valence photoemission of Ba3Ta4Ga13 (S3) in r²SCAN without spin–orbit coupling, by orbital at two photon energies, and beside its competing phases. Each crystal's energies are counted from its own valence top, or Fermi level if it has no gap, and lines are drawn 0.6 eV wide. The first two panels are scaled to the upper band, so a deeper peak may run off them.

## Wall times

Each is the whole time from the start to the converged result. Like runs can differ several times over from one machine to another.

```
VASP, r²SCAN, valence states, Ba3Ta4Ga13 (S3), 40 atoms, 500 eV, 9×5×2 k-points: 75.4 min on 60 virtual CPU cores (AMD EPYC)
VASP, LAK, valence states, Ba3Ta4Ga13 (S3), 40 atoms, 500 eV, 9×5×2 k-points: 55.6 min on 60 virtual CPU cores (Intel(R) Xeon(R) Processor)
VASP, r²SCAN, valence states, BaGa4, 5 atoms, 500 eV, 9×9×7 k-points: 2.6 min on 16 virtual CPU cores (Intel(R) Xeon(R) Processor)
VASP, LAK, valence states, BaGa4, 5 atoms, 500 eV, 9×9×7 k-points: 2.7 min on 16 virtual CPU cores (AMD EPYC)
VASP, r²SCAN, valence states, Ta3Ga2, 10 atoms, 500 eV, 11×6×6 k-points: 2.2 min on 16 virtual CPU cores (AMD EPYC)
VASP, LAK, valence states, Ta3Ga2, 10 atoms, 500 eV, 11×6×6 k-points: 2.9 min on 16 virtual CPU cores (AMD EPYC)
VASP, r²SCAN, valence states, BaGa2, 3 atoms, 500 eV, 10×10×7 k-points: 0.67 min on 16 virtual CPU cores (AMD EPYC)
VASP, LAK, valence states, BaGa2, 3 atoms, 500 eV, 10×10×7 k-points: 0.37 min on 16 virtual CPU cores (AMD EPYC)
```
